# Absorption with the atoms in motion: RbXeF3, polymorph S2

The nominal charges in RbXeF3 are Rb +1, Xe +2 and F -1.

## Absorption with the atoms in motion, of RbXeF3 in polymorph S2

Structure: S2 (Pmmn), 20 atoms

Displacing a supercell's atoms lets light drive transitions that the static crystal forbids, by momentum or by symmetry, and it shifts and smears the allowed ones. So the independent-particle spectrum of the main supercell of 120 atoms, from the calculation of the gap against temperature, is compared at rest and as displaced for 300 K. Each is VASP's, in r²SCAN+rVV10 at the held density, on a 3×3×2 mesh of 9 distinct wave vectors, with Gaussians of 0.1 eV. It is used up to 5.79 eV, within which the empty bands cover every transition. The density comes from one wave vector and the mesh need not have the crystal's symmetry, so directions that should be alike can differ a little.

### At rest

The least gap on the mesh is 1.7882 eV. VASP printed these diagonal components:

```
  frequency dependent IMAGINARY DIELECTRIC FUNCTION (independent particle, no local field effects) density-density
     E(ev)      X         Y         Z
    1.000000    0.000000    0.000000    0.000000
    1.100000    0.000000    0.000000    0.000000
    1.200000    0.000000    0.000000    0.000000
    1.300000    0.000000    0.000000    0.000000
    1.400000    0.000000    0.000000    0.000000
    1.500000    0.000000    0.000000    0.000000
    1.600000    0.000000    0.000000    0.000000
    1.700000    0.000004    0.000040    0.000054
    1.800000    0.000315    0.001850    0.002205
    1.900000    0.005254    0.014950    0.022038
    2.000000    0.028204    0.048095    0.142186
    2.100000    0.080870    0.186495    0.500662
    2.200000    0.103131    0.344186    0.821253
    2.300000    0.086087    0.403057    1.150858
    2.400000    0.082575    0.523979    1.335688
    2.500000    0.093656    0.546277    1.393979
    2.600000    0.091110    0.499248    1.134591
    2.700000    0.060709    0.442942    0.883712
    2.800000    0.040225    0.439718    0.697459
    2.900000    0.022646    0.317844    0.475124
    3.000000    0.013911    0.182434    0.269329
    3.100000    0.012637    0.142694    0.126243
    3.200000    0.031976    0.092537    0.037405
    3.300000    0.045380    0.048611    0.013501
    3.400000    0.024847    0.028780    0.008745
    3.500000    0.042589    0.021911    0.016641
    3.600000    0.033430    0.022907    0.037416
    3.700000    0.016854    0.052721    0.032771
    3.800000    0.027224    0.173404    0.032308
    3.900000    0.036076    0.310178    0.039053
    4.000000    0.042205    0.464223    0.051707
    4.100000    0.053476    0.508634    0.045935
    4.200000    0.070817    0.765083    0.049849
    4.300000    0.081116    0.871364    0.041991
    4.400000    0.062512    0.677895    0.020131
    4.500000    0.033011    0.866700    0.021280
    4.600000    0.011093    0.620127    0.026099
    4.700000    0.009486    0.586911    0.022035
    4.800000    0.008430    0.523015    0.013849
    4.900000    0.007672    0.403212    0.010167
    5.000000    0.004874    0.519008    0.007344
    5.100000    0.021967    0.674756    0.064477
    5.200000    0.208779    2.346462    0.293835
    5.300000    0.419209    4.741464    0.349233
    5.400000    0.309969    7.532663    0.257845
    5.500000    0.278906   13.791611    0.308517
    5.600000    0.405870   19.563667    0.364174
    5.700000    0.495005   16.787143    0.363673
```

### At 300 K, pattern 1, forward

The least gap on the mesh is 1.3005 eV. VASP printed these diagonal components:

```
  frequency dependent IMAGINARY DIELECTRIC FUNCTION (independent particle, no local field effects) density-density
     E(ev)      X         Y         Z
    1.000000    0.000000    0.000000    0.000000
    1.100000    0.000001    0.000007    0.000029
    1.200000    0.000027    0.000182    0.000758
    1.300000    0.000574    0.001524    0.003542
    1.400000    0.003996    0.008748    0.012216
    1.500000    0.011234    0.024156    0.046954
    1.600000    0.025943    0.053824    0.102422
    1.700000    0.042706    0.146861    0.236119
    1.800000    0.047898    0.242535    0.472059
    1.900000    0.055854    0.266595    0.676268
    2.000000    0.069617    0.298369    0.891105
    2.100000    0.069632    0.316839    0.882096
    2.200000    0.071905    0.345744    0.783551
    2.300000    0.080035    0.423936    0.793009
    2.400000    0.075797    0.444665    0.818516
    2.500000    0.064709    0.416823    0.891669
    2.600000    0.053569    0.390843    0.930293
    2.700000    0.044925    0.322860    0.893823
    2.800000    0.050148    0.250982    0.786719
    2.900000    0.048486    0.230250    0.557372
    3.000000    0.056467    0.235153    0.343315
    3.100000    0.071801    0.216250    0.227003
    3.200000    0.066973    0.216989    0.156613
    3.300000    0.069767    0.305842    0.118778
    3.400000    0.071719    0.396215    0.100043
    3.500000    0.068894    0.426385    0.092346
    3.600000    0.069995    0.538648    0.086959
    3.700000    0.077661    0.748914    0.081700
    3.800000    0.085070    0.919211    0.081310
    3.900000    0.083148    1.050163    0.082873
    4.000000    0.080262    1.167678    0.079440
    4.100000    0.074009    1.211591    0.071673
    4.200000    0.070106    1.140094    0.062426
    4.300000    0.066817    1.021241    0.062459
    4.400000    0.067348    0.916359    0.069954
    4.500000    0.082469    1.048416    0.086078
    4.600000    0.107861    1.897436    0.108709
    4.700000    0.122506    2.815121    0.108682
    4.800000    0.136096    3.139893    0.117412
    4.900000    0.161469    3.745250    0.136806
    5.000000    0.188707    4.744116    0.153955
    5.100000    0.212649    6.180769    0.186572
    5.200000    0.250110    7.798145    0.220090
    5.300000    0.281068    8.346139    0.235546
    5.400000    0.316862    8.075772    0.240099
    5.500000    0.302577    8.498512    0.227650
    5.600000    0.254439    9.228869    0.188670
    5.700000    0.243980    9.206900    0.191459
```

### At 300 K, pattern 1, reversed

The least gap on the mesh is 1.2792 eV. VASP printed these diagonal components:

```
  frequency dependent IMAGINARY DIELECTRIC FUNCTION (independent particle, no local field effects) density-density
     E(ev)      X         Y         Z
    1.000000    0.000000    0.000000    0.000000
    1.100000    0.000012    0.000045    0.000057
    1.200000    0.000383    0.001036    0.001371
    1.300000    0.002369    0.005054    0.007639
    1.400000    0.006325    0.014335    0.026886
    1.500000    0.015852    0.037168    0.077259
    1.600000    0.029517    0.088491    0.168506
    1.700000    0.041843    0.168091    0.305007
    1.800000    0.047236    0.232625    0.429835
    1.900000    0.051034    0.259014    0.491480
    2.000000    0.064991    0.264996    0.516999
    2.100000    0.082598    0.244979    0.564717
    2.200000    0.086158    0.241153    0.720560
    2.300000    0.081209    0.269921    0.833113
    2.400000    0.075905    0.324220    0.824883
    2.500000    0.067182    0.413794    0.769118
    2.600000    0.056556    0.464569    0.724332
    2.700000    0.046513    0.404974    0.679573
    2.800000    0.045139    0.299807    0.636256
    2.900000    0.056428    0.235346    0.572161
    3.000000    0.055104    0.208988    0.438994
    3.100000    0.055257    0.247816    0.288643
    3.200000    0.056157    0.267029    0.208222
    3.300000    0.058524    0.241736    0.151168
    3.400000    0.061294    0.266741    0.128592
    3.500000    0.077520    0.349777    0.126498
    3.600000    0.081069    0.493217    0.117481
    3.700000    0.078438    0.674131    0.112989
    3.800000    0.084652    0.844292    0.110735
    3.900000    0.088148    1.034379    0.098832
    4.000000    0.085113    1.129982    0.085579
    4.100000    0.085985    1.170806    0.076902
    4.200000    0.082805    1.170489    0.070446
    4.300000    0.076554    1.201888    0.065782
    4.400000    0.077105    1.176534    0.059606
    4.500000    0.074787    1.138194    0.067317
    4.600000    0.081429    1.133559    0.087029
    4.700000    0.110854    1.238251    0.133856
    4.800000    0.190787    1.811732    0.197429
    4.900000    0.249154    3.743914    0.249762
    5.000000    0.296540    7.025444    0.300719
    5.100000    0.291114    9.184765    0.271285
    5.200000    0.268080    9.965995    0.250879
    5.300000    0.266017    9.931240    0.258600
    5.400000    0.248584    9.652490    0.228039
    5.500000    0.249989    9.148984    0.195051
    5.600000    0.274646    9.796126    0.195703
    5.700000    0.259251   10.625256    0.195949
```

### The onset and the weight

VASP's data file has the same curves more finely. Averaged over the three directions, over steps of 0.02 eV, and over each pair of arrangements, they are:

```
E (eV), at rest, pattern 1
1.14 0.0000 0.0001
1.16 0.0000 0.0002
1.18 0.0000 0.0004
1.20 0.0000 0.0006
1.22 0.0000 0.0010
1.24 0.0000 0.0014
1.26 0.0000 0.0020
1.28 0.0000 0.0027
1.30 0.0000 0.0035
1.32 0.0000 0.0044
1.34 0.0000 0.0057
1.36 0.0000 0.0073
1.38 0.0000 0.0094
1.40 0.0000 0.0121
1.42 0.0000 0.0155
1.44 0.0000 0.0195
1.46 0.0000 0.0242
1.48 0.0000 0.0295
1.50 0.0000 0.0355
1.52 0.0000 0.0422
1.54 0.0000 0.0496
1.56 0.0000 0.0580
1.58 0.0000 0.0675
1.60 0.0000 0.0782
1.62 0.0000 0.0904
1.64 0.0000 0.1044
1.66 0.0000 0.1202
1.68 0.0000 0.1378
1.70 0.0000 0.1568
1.72 0.0001 0.1766
1.74 0.0002 0.1963
1.76 0.0004 0.2147
1.78 0.0008 0.2311
1.80 0.0015 0.2452
1.82 0.0026 0.2573
1.84 0.0042 0.2681
1.86 0.0066 0.2785
1.88 0.0098 0.2890
1.90 0.0142 0.3001
1.92 0.0200 0.3115
1.94 0.0278 0.3228
1.96 0.0386 0.3336
1.98 0.0533 0.3431
2.00 0.0732 0.3509
2.02 0.0992 0.3567
2.04 0.1317 0.3602
2.06 0.1701 0.3616
2.08 0.2124 0.3613
2.10 0.2559 0.3602
2.12 0.2977 0.3593
2.14 0.3354 0.3597
2.16 0.3682 0.3624
2.18 0.3968 0.3676
2.20 0.4228 0.3749
2.22 0.4480 0.3837
2.24 0.4732 0.3927
2.26 0.4985 0.4011
2.28 0.5231 0.4081
2.30 0.5466 0.4134
2.32 0.5687 0.4174
2.34 0.5898 0.4204
2.36 0.6101 0.4229
2.38 0.6294 0.4251
2.40 0.6473 0.4273
2.42 0.6625 0.4295
2.44 0.6741 0.4315
2.46 0.6810 0.4335
2.48 0.6823 0.4354
2.50 0.6776 0.4372
2.52 0.6665 0.4388
2.54 0.6495 0.4400
2.56 0.6275 0.4403
2.58 0.6020 0.4393
2.60 0.5750 0.4366
2.62 0.5481 0.4320
2.64 0.5229 0.4257
2.66 0.5000 0.4177
2.68 0.4799 0.4086
2.70 0.4626 0.3988
2.72 0.4476 0.3885
2.74 0.4340 0.3780
2.76 0.4211 0.3672
2.78 0.4076 0.3562
2.80 0.3923 0.3448
2.82 0.3743 0.3330
2.84 0.3531 0.3209
2.86 0.3285 0.3085
2.88 0.3010 0.2960
2.90 0.2719 0.2833
2.92 0.2429 0.2706
2.94 0.2158 0.2580
2.96 0.1919 0.2457
2.98 0.1719 0.2340
3.00 0.1554 0.2231
3.02 0.1415 0.2133
3.04 0.1290 0.2047
3.06 0.1171 0.1971
3.08 0.1054 0.1905
3.10 0.0939 0.1845
3.12 0.0830 0.1790
3.14 0.0733 0.1740
3.16 0.0652 0.1694
3.18 0.0589 0.1654
3.20 0.0540 0.1620
3.22 0.0504 0.1594
3.24 0.0471 0.1577
3.26 0.0438 0.1568
3.28 0.0401 0.1568
3.30 0.0358 0.1577
3.32 0.0314 0.1593
3.34 0.0274 0.1616
3.36 0.0241 0.1644
3.38 0.0219 0.1675
3.40 0.0208 0.1708
3.42 0.0210 0.1742
3.44 0.0219 0.1777
3.46 0.0234 0.1814
3.48 0.0252 0.1856
3.50 0.0270 0.1903
3.52 0.0288 0.1960
3.54 0.0302 0.2028
3.56 0.0312 0.2110
3.58 0.0315 0.2205
3.60 0.0312 0.2313
3.62 0.0304 0.2431
3.64 0.0296 0.2557
3.66 0.0295 0.2689
3.68 0.0308 0.2823
3.70 0.0343 0.2956
3.72 0.0401 0.3086
3.74 0.0481 0.3209
3.76 0.0576 0.3325
3.78 0.0677 0.3435
3.80 0.0776 0.3542
3.82 0.0871 0.3648
3.84 0.0963 0.3755
3.86 0.1059 0.3861
3.88 0.1165 0.3965
3.90 0.1285 0.4062
3.92 0.1418 0.4147
3.94 0.1553 0.4220
3.96 0.1680 0.4281
3.98 0.1784 0.4334
4.00 0.1858 0.4380
4.02 0.1902 0.4421
4.04 0.1923 0.4455
4.06 0.1939 0.4479
4.08 0.1968 0.4489
4.10 0.2030 0.4484
4.12 0.2135 0.4464
4.14 0.2288 0.4434
4.16 0.2486 0.4398
4.18 0.2713 0.4361
4.20 0.2951 0.4327
4.22 0.3172 0.4296
4.24 0.3342 0.4266
4.26 0.3432 0.4234
4.28 0.3421 0.4198
4.30 0.3310 0.4158
4.32 0.3123 0.4113
4.34 0.2903 0.4067
4.36 0.2705 0.4022
4.38 0.2575 0.3980
4.40 0.2541 0.3946
4.42 0.2604 0.3925
4.44 0.2736 0.3927
4.46 0.2891 0.3961
4.48 0.3015 0.4037
4.50 0.3064 0.4166
4.52 0.3013 0.4357
4.54 0.2867 0.4612
4.56 0.2652 0.4929
4.58 0.2412 0.5295
4.60 0.2195 0.5694
4.62 0.2037 0.6104
4.64 0.1958 0.6505
4.66 0.1953 0.6883
4.68 0.1998 0.7230
4.70 0.2060 0.7548
4.72 0.2103 0.7848
4.74 0.2103 0.8151
4.76 0.2048 0.8480
4.78 0.1947 0.8863
4.80 0.1817 0.9329
4.82 0.1680 0.9908
4.84 0.1557 1.0630
4.86 0.1465 1.1517
4.88 0.1413 1.2583
4.90 0.1406 1.3820
4.92 0.1442 1.5198
4.94 0.1511 1.6674
4.96 0.1601 1.8193
4.98 0.1692 1.9708
5.00 0.1769 2.1178
5.02 0.1828 2.2572
5.04 0.1882 2.3875
5.06 0.1972 2.5078
5.08 0.2166 2.6185
5.10 0.2556 2.7208
5.12 0.3233 2.8160
5.14 0.4274 2.9050
5.16 0.5704 2.9876
5.18 0.7482 3.0618
5.20 0.9502 3.1246
5.22 1.1607 3.1733
5.24 1.3630 3.2061
5.26 1.5448 3.2231
5.28 1.7010 3.2264
5.30 1.8360 3.2193
5.32 1.9620 3.2053
5.34 2.0956 3.1873
5.36 2.2542 3.1673
5.38 2.4532 3.1469
5.40 2.7039 3.1271
5.42 3.0132 3.1091
5.44 3.3835 3.0950
5.46 3.8113 3.0877
5.48 4.2870 3.0901
5.50 4.7934 3.1046
5.52 5.3060 3.1321
5.54 5.7937 3.1712
5.56 6.2220 3.2189
5.58 6.5567 3.2709
5.60 6.7690 3.3228
5.62 6.8402 3.3705
5.64 6.7662 3.4103
5.66 6.5594 3.4390
5.68 6.2499 3.4539
5.70 5.8815 3.4527
5.72 5.5062 3.4338
5.74 5.1736 3.3972
5.76 4.9202 3.3449
```

Each is summed from zero, a row standing for 0.01 eV on either side, and the table gives the photon energy by which the area reaches each value. Areas are used since the mesh leaves spikes in the curve itself.

| Area under ε₂ from zero (eV) | Reached at rest by (eV) | At 300 K, pattern 1 (eV) | Shift (meV) |
| --- | --- | --- | --- |
| 0.01 | 2.052 | 1.617 | −435 |
| 0.03 | 2.135 | 1.754 | −381 |
| 0.1 | 2.294 | 1.999 | −295 |
| 0.3 | 2.611 | 2.505 | −106 |
| 1 | 5.322 | 4.625 | −697 |
| 3 | 5.738 | 5.530 | −208 |

The area in each window, in eV, shows how the motion changes the absorption there.

| Window (eV) | At rest | At 300 K |
| --- | --- | --- |
| 1.0 to 1.5 | 0.0000 | 0.0031 |
| 1.5 to 2.0 | 0.0043 | 0.0973 |
| 2.0 to 2.5 | 0.2260 | 0.1972 |
| 2.5 to 3.0 | 0.2121 | 0.1799 |
| 3.0 to 3.5 | 0.0289 | 0.0876 |
| 3.5 to 4.0 | 0.0377 | 0.1602 |
| 4.0 to 4.5 | 0.1331 | 0.2114 |
| 4.5 to 5.0 | 0.0987 | 0.4855 |
| 5.0 to 5.5 | 0.8023 | 1.4852 |

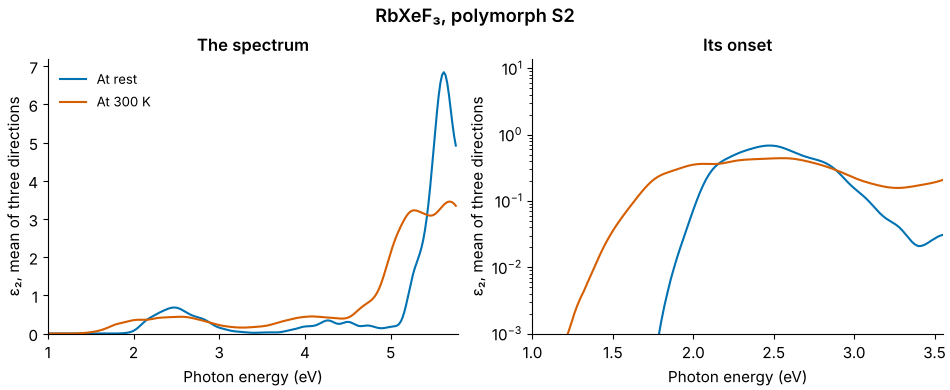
The imaginary part of the permittivity in a supercell of 120 atoms, at rest and displaced as at 300 K, on a linear and a logarithmic scale. Both curves have the same Gaussian smearing of 0.1 eV.

### Limits

The mesh's least gap at rest is 1.79 eV, against 1.81 eV at the wave vectors where the gap's shift is followed. A mesh this coarse can leave false peaks in either curve, and no finer one was tried.

The smallest areas can follow the smearing's tail and each arrangement's outermost levels, whose least gaps on the mesh are 1.30 and 1.28 eV. Those depend on the supercell's size, so these shifts aren't the gap's.

Electrons and holes don't interact, the gap is that of r²SCAN+rVV10, and spin–orbit coupling, thermal expansion and polar waves longer than the supercell are left out.

Only one pair of arrangements was calculated, so there are no error bars.

The displacements are those of PET-MAD's harmonic phonons, and DFT's restoring work on them is 1.05 times the harmonic one.

### Wall time and hardware

VASP, r²SCAN+rVV10, self-consistent density and optical spectrum of a supercell of 120 atoms: a median of 198 min of wall time each (115 to 218 over 5 runs, to the nearest minute), on 60 virtual x86-64 CPUs of shared hosts, with one rank on each or on every other one
